# The electronic properties of each polymorph of V2CrGeF20

The nominal charges in V2CrGeF20 are V +5, Cr +6, Ge +4 and F -1. A search with a learned interatomic potential found its low states, of which a few were chosen to stand for the rest. The states were relaxed in DFT (VASP 6.6.1, r²SCAN+rVV10, PAW, a cutoff of 600 eV, no spin-orbit coupling and no U), keeping their symmetry. They were picked by the potential's energies, as the lowest states of the close polymorphs and of some unlike ones, with samples of the orderings, so some low states are left out. The relaxations used a coarser k-mesh than the final energies and bands. Spins started parallel, so other magnetic orders weren't tried here. A structure is given by its space group, its conventional cell in Å and degrees, and one atom of each site, with its Wyckoff position and fractional coordinates. Wave vectors and meshes refer to the primitive cell that was calculated, which isn't always the one printed. An atom's neighbours are those within 1.2 times the distance of its nearest, with each distance scaled by the two atoms' covalent radii, and any within the sum of those radii.

The states, with their space group (at a looser tolerance than in the listed structures), their energy in meV per atom above the lowest in DFT and in the learned potential, their volume in Å³/atom, and their r²SCAN+rVV10 gap in eV:
S492 (an ordered state), P-1: 0.0, +12.8, 12.08, 1.23 (4.63 in the hybrid)
F1-1 (one ordering of polymorph F1), P1: +26.1, 0.0, 13.30, 0.73, spin-polarised
F1-10 (an ordering of polymorph F1), P1: +27.1, +1.4, 13.31, 0.48, spin-polarised
F2-1 (one ordering of polymorph F2), P1: +29.3, +1.8, 13.71, 0.78, spin-polarised
F2-9 (an ordering of polymorph F2), P1: +29.6, +2.9, 13.68, 0.67, spin-polarised
F2-16 (an ordered state), P1: +29.7, +5.6, 13.31, 0.41, spin-polarised
F3-1 (one ordering of polymorph F3), P1: +30.2, +3.1, 13.91, 0.70, spin-polarised
F3-3 (an ordering of polymorph F3), P1: +30.3, +3.6, 13.92, 0.75, spin-polarised
F3-8 (an ordering of polymorph F3), P1: +30.4, +4.2, 14.00, 0.70, spin-polarised
F1-16 (an ordered state), P1: +33.0, +3.0, 13.55, 0.69, spin-polarised
F1-30 (an ordering of polymorph F1), P1: +34.3, +4.6, 13.31, 0.68, spin-polarised
S168 (an ordered state), P1: +35.8, +5.2, 13.50, 0.71, spin-polarised
F3-45 (an ordering of polymorph F3), P1: +36.4, +9.6, 14.16, 0.87, spin-polarised
F3-16 (an ordered state), P1: +36.4, +6.2, 13.52, 0.64, not fully relaxed, spin-polarised
S232 (an ordered state), P1: +36.6, +6.7, 13.53, 0.88, not fully relaxed, spin-polarised
F2-27 (an ordering of polymorph F2), P1: +38.0, +7.3, 13.85, 0.76, not fully relaxed, spin-polarised
F2-58 (an ordering of polymorph F2), P1: +38.6, +9.5, 13.84, 0.58, spin-polarised
F1-69 (an ordering of polymorph F1), P1: +39.7, +8.3, 13.84, 0.69, spin-polarised
F1-SQS (a special quasirandom structure of polymorph F1), P1: +44.1, +11.2, 14.10, 0.48, spin-polarised
S339 (an ordered state), P1: +44.6, +9.0, 13.94, 0.80, spin-polarised
S411 (an ordered state), P1: +63.1, +11.0, 12.22, 1.14, spin-polarised
S515 (an ordered state of polymorph S559), P1: +68.6, +13.4, 12.96, 1.18, spin-polarised
S488 (an ordered state), P1: +76.8, +12.7, 13.24, 1.05, spin-polarised
S533 (an ordered state), P1: +77.7, +13.8, 13.26, 1.07, spin-polarised
S580 (an ordered state), P1: +79.1, +14.8, 13.21, 1.06, spin-polarised
S609 (an ordered state), P1: +80.6, +15.4, 13.55, 1.12, spin-polarised
S659 (an ordered state), P1: +81.2, +16.4, 13.37, 1.13, spin-polarised
S639 (an ordered state), P1: +81.8, +16.1, 13.78, 1.14, spin-polarised

The polymorphs in DFT, with the static energy of the lowest state calculated for each, in meV per atom above the lowest of all and then against the competing mixture:
S492: 0.0, -33.8
F1: +26.1, -7.7
F2: +29.3, -4.5
F2-16: +29.7, -4.1
F3: +30.2, -3.6
F1-16: +33.0, -0.8
S168: +35.8, +1.9
F3-16: +36.4, +2.6
S232: +36.6, +2.8
S339: +44.6, +10.8
S411: +63.1, +29.3
S559: +68.6, +34.8
S488: +76.8, +43.0
S533: +77.7, +43.9
S580: +79.1, +45.2
S609: +80.6, +46.8
S659: +81.2, +47.4
S639: +81.8, +48.0
Of the potential's leading polymorphs, S335 has no DFT result.
In static DFT V2CrGeF20 lies 33.8 meV/atom below CrF5, VF5, GeF4 and F2, which are DFT's lowest mixture of the solids that the potential put in a mixture at any temperature. With the potential's free energies shifted by DFT, the lowest polymorph with DFT and its free energy above the products in meV per atom are S492 at -31.7 at 100 K, S492 at -24.0 at 300 K, S492 at +18.0 at 450 K, S492 at +68.5 at 600 K and S492 at +166.2 at 900 K. On that basis, at 100 K V2CrGeF20 would not split into CrF5, F2, GeF4 and VF5; at 300 K it would not split into CrF5, GeF4, VF5 and F2 gas; at 450, 600 and 900 K it is unstable, and would split into CrF5 gas, F2 gas, GeF4 gas and VF5 gas.

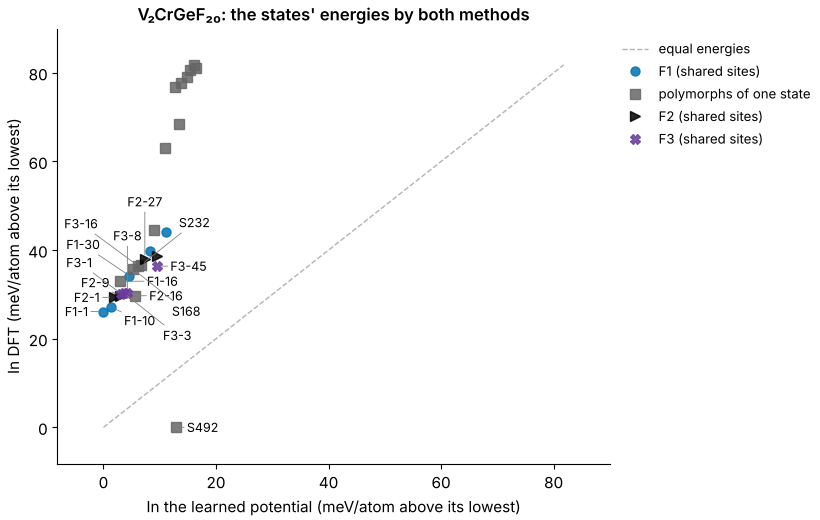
The static energies of the 28 states calculated in r²SCAN+rVV10 against the learned potential's, by polymorph. DFT puts S492 lowest, and the potential's lowest of these, F1-1, 26.1 meV/atom above it. After a common shift the two differ by 18.0 meV/atom, as a root mean square.

## Each polymorph's properties

Each polymorph has its own properties, averaged over its own orderings and no others. An ordering's share is the potential's, for all the orderings that it stands for, times the Boltzmann factor of what DFT changes in the energy of its cell. Where one ordering's DFT energy is rough, its polymorph keeps the potential's shares, and DFT moves no weight. An error of 1 meV per atom in a large cell is several kT, so DFT's shares can fall on one ordering by chance, and the average under the potential's own shares follows in brackets. The spread is that over the orderings. The polymorphs' properties are for static structures, with no thermal expansion and no shift of the gap by vibrations.

Polymorph S492, which is taken as one ordered structure:
volume: 12.08 Å³/atom
r²SCAN+rVV10 gap: 1.229 eV
r²SCAN+rVV10 direct gap: 1.297 eV
gap in the hybrid: 4.633 eV
mean inverse hole mass: 0.04 per electron mass
mean inverse electron mass: 0.17 per electron mass
framework's ε∞: 2.71

Polymorph F1 at 100 K: F1-1 100%. That is 1.0 effective orderings, and the weights are the potential's.
volume: 13.30 Å³/atom, spread 0.00 (13.30)
r²SCAN+rVV10 gap: 0.732 eV, spread 0.015 (0.732)
r²SCAN+rVV10 direct gap: 0.732 eV, spread 0.015 (0.732)
net moment: 0.042 μB/atom
mean inverse hole mass: 0.07 per electron mass, spread 0.00 (0.07)
mean inverse electron mass: 0.03 per electron mass, spread 0.00 (0.03)

Polymorph F1 at 200 K: F1-1 94%, F1-10 5.7%. That is 1.1 effective orderings, and the weights are the potential's.
volume: 13.30 Å³/atom, spread 0.00 (13.30)
r²SCAN+rVV10 gap: 0.718 eV, spread 0.060 (0.718)
r²SCAN+rVV10 direct gap: 0.718 eV, spread 0.060 (0.718)
net moment: 0.042 μB/atom
mean inverse hole mass: 0.07 per electron mass, spread 0.00 (0.07)
mean inverse electron mass: 0.03 per electron mass, spread 0.00 (0.03)

Polymorph F1 at 300 K: F1-1 86%, F1-10 14%. That is 1.3 effective orderings, and the weights are the potential's.
volume: 13.30 Å³/atom, spread 0.00 (13.30)
r²SCAN+rVV10 gap: 0.697 eV, spread 0.089 (0.697)
r²SCAN+rVV10 direct gap: 0.697 eV, spread 0.089 (0.697)
net moment: 0.042 μB/atom
mean inverse hole mass: 0.07 per electron mass, spread 0.00 (0.07)
mean inverse electron mass: 0.03 per electron mass, spread 0.00 (0.03)

Polymorph F1 at 450 K: F1-1 74%, F1-10 24%, F1-30 2.4%. That is 1.7 effective orderings, and the weights are the potential's.
volume: 13.30 Å³/atom, spread 0.01 (13.30)
r²SCAN+rVV10 gap: 0.670 eV, spread 0.109 (0.670)
r²SCAN+rVV10 direct gap: 0.670 eV, spread 0.109 (0.670)
net moment: 0.042 μB/atom
mean inverse hole mass: 0.07 per electron mass, spread 0.00 (0.07)
mean inverse electron mass: 0.03 per electron mass, spread 0.00 (0.03)

Polymorph F1 at 600 K: F1-1 64%, F1-10 29%, F1-30 6.6%. That is 2.0 effective orderings, and the weights are the potential's.
volume: 13.31 Å³/atom, spread 0.03 (13.31)
r²SCAN+rVV10 gap: 0.654 eV, spread 0.116 (0.654)
r²SCAN+rVV10 direct gap: 0.654 eV, spread 0.116 (0.654)
net moment: 0.042 μB/atom
mean inverse hole mass: 0.07 per electron mass, spread 0.00 (0.07)
mean inverse electron mass: 0.03 per electron mass, spread 0.00 (0.03)

Polymorph F1 at 750 K: F1-1 55%, F1-10 32%, F1-30 12%, F1-69 1.5%. That is 2.4 effective orderings, and the weights are the potential's.
volume: 13.31 Å³/atom, spread 0.06 (13.31)
r²SCAN+rVV10 gap: 0.645 eV, spread 0.116 (0.645)
r²SCAN+rVV10 direct gap: 0.645 eV, spread 0.116 (0.645)
net moment: 0.042 μB/atom
mean inverse hole mass: 0.07 per electron mass, spread 0.00 (0.07)
mean inverse electron mass: 0.03 per electron mass, spread 0.00 (0.03)

Polymorph F1 at 900 K: F1-1 48%, F1-10 32%, F1-30 17%, F1-69 3.4%. That is 2.8 effective orderings, and the weights are the potential's.
volume: 13.32 Å³/atom, spread 0.10 (13.32)
r²SCAN+rVV10 gap: 0.641 eV, spread 0.115 (0.641)
r²SCAN+rVV10 direct gap: 0.641 eV, spread 0.115 (0.641)
net moment: 0.042 μB/atom
mean inverse hole mass: 0.07 per electron mass, spread 0.00 (0.07)
mean inverse electron mass: 0.03 per electron mass, spread 0.00 (0.03)

Polymorph F1 at 1050 K: F1-1 42%, F1-10 31%, F1-30 21%, F1-69 6.0%. That is 3.1 effective orderings, and the weights are the potential's.
volume: 13.34 Å³/atom, spread 0.13 (13.34)
r²SCAN+rVV10 gap: 0.640 eV, spread 0.112 (0.640)
r²SCAN+rVV10 direct gap: 0.640 eV, spread 0.112 (0.640)
net moment: 0.042 μB/atom
mean inverse hole mass: 0.07 per electron mass, spread 0.00 (0.07)
mean inverse electron mass: 0.03 per electron mass, spread 0.00 (0.03)

Polymorph F1 at 1200 K: F1-1 37%, F1-10 30%, F1-30 25%, F1-69 9.1%. That is 3.4 effective orderings, and the weights are the potential's.
volume: 13.36 Å³/atom, spread 0.16 (13.36)
r²SCAN+rVV10 gap: 0.640 eV, spread 0.109 (0.640)
r²SCAN+rVV10 direct gap: 0.641 eV, spread 0.109 (0.641)
net moment: 0.042 μB/atom
mean inverse hole mass: 0.08 per electron mass, spread 0.00 (0.08)
mean inverse electron mass: 0.03 per electron mass, spread 0.00 (0.03)

Polymorph F1 at 1500 K: F1-1 29%, F1-30 28%, F1-10 26%, F1-69 16%. That is 3.8 effective orderings, and the weights are the potential's.
volume: 13.39 Å³/atom, spread 0.20 (13.39)
r²SCAN+rVV10 gap: 0.644 eV, spread 0.103 (0.644)
r²SCAN+rVV10 direct gap: 0.644 eV, spread 0.103 (0.644)
net moment: 0.042 μB/atom
mean inverse hole mass: 0.08 per electron mass, spread 0.00 (0.08)
mean inverse electron mass: 0.03 per electron mass, spread 0.00 (0.03)

Polymorph F1 at 1800 K: F1-30 30%, F1-1 24%, F1-10 23%, F1-69 23%. That is 3.9 effective orderings, and the weights are the potential's.
volume: 13.43 Å³/atom, spread 0.23 (13.43)
r²SCAN+rVV10 gap: 0.648 eV, spread 0.097 (0.648)
r²SCAN+rVV10 direct gap: 0.648 eV, spread 0.097 (0.648)
net moment: 0.042 μB/atom
mean inverse hole mass: 0.08 per electron mass, spread 0.00 (0.08)
mean inverse electron mass: 0.03 per electron mass, spread 0.00 (0.03)

Polymorph F2 at 100 K: F2-9 78%, F2-1 22%. That is 1.5 effective orderings, and DFT moved 72% of the weight.
volume: 13.69 Å³/atom, spread 0.01 (13.71)
r²SCAN+rVV10 gap: 0.695 eV, spread 0.043 (0.771)
r²SCAN+rVV10 direct gap: 0.695 eV, spread 0.043 (0.771)
net moment: 0.042 μB/atom
mean inverse hole mass: 0.08 per electron mass, spread 0.01 (0.07)
mean inverse electron mass: 0.02 per electron mass, spread 0.01 (0.03)

Polymorph F2 at 200 K: F2-9 75%, F2-1 25%. That is 1.6 effective orderings, and DFT moved 46% of the weight.
volume: 13.69 Å³/atom, spread 0.01 (13.70)
r²SCAN+rVV10 gap: 0.699 eV, spread 0.046 (0.747)
r²SCAN+rVV10 direct gap: 0.699 eV, spread 0.046 (0.747)
net moment: 0.042 μB/atom
mean inverse hole mass: 0.08 per electron mass, spread 0.01 (0.07)
mean inverse electron mass: 0.02 per electron mass, spread 0.01 (0.03)

Polymorph F2 at 300 K: F2-9 74%, F2-1 26%. That is 1.6 effective orderings, and DFT moved 31% of the weight.
volume: 13.69 Å³/atom, spread 0.01 (13.70)
r²SCAN+rVV10 gap: 0.699 eV, spread 0.046 (0.732)
r²SCAN+rVV10 direct gap: 0.699 eV, spread 0.046 (0.732)
net moment: 0.042 μB/atom
mean inverse hole mass: 0.08 per electron mass, spread 0.01 (0.07)
mean inverse electron mass: 0.02 per electron mass, spread 0.01 (0.03)

Polymorph F2 at 450 K: F2-9 75%, F2-1 25%. That is 1.6 effective orderings, and DFT moved 20% of the weight.
volume: 13.69 Å³/atom, spread 0.01 (13.70)
r²SCAN+rVV10 gap: 0.698 eV, spread 0.046 (0.720)
r²SCAN+rVV10 direct gap: 0.699 eV, spread 0.046 (0.720)
net moment: 0.042 μB/atom
mean inverse hole mass: 0.08 per electron mass, spread 0.01 (0.07)
mean inverse electron mass: 0.02 per electron mass, spread 0.01 (0.03)

Polymorph F2 at 600 K: F2-9 75%, F2-1 24%. That is 1.6 effective orderings, and DFT moved 16% of the weight.
volume: 13.69 Å³/atom, spread 0.02 (13.70)
r²SCAN+rVV10 gap: 0.698 eV, spread 0.045 (0.713)
r²SCAN+rVV10 direct gap: 0.698 eV, spread 0.045 (0.713)
net moment: 0.042 μB/atom
mean inverse hole mass: 0.08 per electron mass, spread 0.01 (0.07)
mean inverse electron mass: 0.02 per electron mass, spread 0.01 (0.03)

Polymorph F2 at 750 K: F2-9 76%, F2-1 24%. That is 1.6 effective orderings, and DFT moved 14% of the weight.
volume: 13.69 Å³/atom, spread 0.02 (13.70)
r²SCAN+rVV10 gap: 0.697 eV, spread 0.045 (0.709)
r²SCAN+rVV10 direct gap: 0.697 eV, spread 0.045 (0.709)
net moment: 0.042 μB/atom
mean inverse hole mass: 0.08 per electron mass, spread 0.01 (0.08)
mean inverse electron mass: 0.02 per electron mass, spread 0.01 (0.03)

Polymorph F2 at 900 K: F2-9 75%, F2-1 23%, F2-58 1.1%. That is 1.6 effective orderings, and DFT moved 15% of the weight.
volume: 13.69 Å³/atom, spread 0.03 (13.71)
r²SCAN+rVV10 gap: 0.696 eV, spread 0.046 (0.705)
r²SCAN+rVV10 direct gap: 0.696 eV, spread 0.046 (0.705)
net moment: 0.042 μB/atom
mean inverse hole mass: 0.08 per electron mass, spread 0.01 (0.08)
mean inverse electron mass: 0.02 per electron mass, spread 0.01 (0.02)

Polymorph F2 at 1050 K: F2-9 74%, F2-1 22%, F2-58 2.5%, F2-27 1.6%. That is 1.7 effective orderings, and DFT moved 16% of the weight.
volume: 13.69 Å³/atom, spread 0.03 (13.72)
r²SCAN+rVV10 gap: 0.694 eV, spread 0.048 (0.701)
r²SCAN+rVV10 direct gap: 0.695 eV, spread 0.048 (0.701)
net moment: 0.042 μB/atom
mean inverse hole mass: 0.08 per electron mass, spread 0.01 (0.08)
mean inverse electron mass: 0.02 per electron mass, spread 0.01 (0.02)

Polymorph F2 at 1200 K: F2-9 72%, F2-1 21%, F2-58 4.4%, F2-27 2.6%. That is 1.8 effective orderings, and DFT moved 17% of the weight.
volume: 13.70 Å³/atom, spread 0.04 (13.72)
r²SCAN+rVV10 gap: 0.693 eV, spread 0.050 (0.697)
r²SCAN+rVV10 direct gap: 0.693 eV, spread 0.050 (0.697)
net moment: 0.042 μB/atom
mean inverse hole mass: 0.08 per electron mass, spread 0.01 (0.08)
mean inverse electron mass: 0.02 per electron mass, spread 0.01 (0.02)

Polymorph F2 at 1500 K: F2-9 66%, F2-1 19%, F2-58 10%, F2-27 5.0%. That is 2.1 effective orderings, and DFT moved 18% of the weight.
volume: 13.71 Å³/atom, spread 0.06 (13.74)
r²SCAN+rVV10 gap: 0.687 eV, spread 0.056 (0.689)
r²SCAN+rVV10 direct gap: 0.688 eV, spread 0.056 (0.689)
net moment: 0.042 μB/atom
mean inverse hole mass: 0.08 per electron mass, spread 0.01 (0.08)
mean inverse electron mass: 0.02 per electron mass, spread 0.01 (0.02)

Polymorph F2 at 1800 K: F2-9 60%, F2-1 17%, F2-58 16%, F2-27 7.4%. That is 2.4 effective orderings, and DFT moved 19% of the weight.
volume: 13.72 Å³/atom, spread 0.07 (13.75)
r²SCAN+rVV10 gap: 0.681 eV, spread 0.061 (0.681)
r²SCAN+rVV10 direct gap: 0.681 eV, spread 0.061 (0.681)
net moment: 0.042 μB/atom
mean inverse hole mass: 0.08 per electron mass, spread 0.01 (0.08)
mean inverse electron mass: 0.02 per electron mass, spread 0.01 (0.02)

Polymorph F2-16, which is taken as one ordered structure:
volume: 13.31 Å³/atom
r²SCAN+rVV10 gap: 0.409 eV
r²SCAN+rVV10 direct gap: 0.409 eV
net moment: 0.042 μB/atom
mean inverse hole mass: 0.07 per electron mass
mean inverse electron mass: 0.02 per electron mass

Polymorph F3 at 100 K: F3-8 53%, F3-3 29%, F3-1 18%. That is 2.5 effective orderings, and DFT moved 63% of the weight.
volume: 13.96 Å³/atom, spread 0.04 (13.92)
r²SCAN+rVV10 gap: 0.716 eV, spread 0.022 (0.712)
r²SCAN+rVV10 direct gap: 0.716 eV, spread 0.022 (0.712)
net moment: 0.042 μB/atom
mean inverse hole mass: 0.08 per electron mass, spread 0.00 (0.07)
mean inverse electron mass: 0.02 per electron mass, spread 0.01 (0.00)

Polymorph F3 at 200 K: F3-8 56%, F3-3 31%, F3-1 13%. That is 2.4 effective orderings, and DFT moved 41% of the weight.
volume: 13.96 Å³/atom, spread 0.04 (13.93)
r²SCAN+rVV10 gap: 0.717 eV, spread 0.023 (0.722)
r²SCAN+rVV10 direct gap: 0.717 eV, spread 0.023 (0.722)
net moment: 0.042 μB/atom
mean inverse hole mass: 0.08 per electron mass, spread 0.00 (0.08)
mean inverse electron mass: 0.02 per electron mass, spread 0.01 (0.01)

Polymorph F3 at 300 K: F3-8 57%, F3-3 31%, F3-1 11%. That is 2.3 effective orderings, and DFT moved 30% of the weight.
volume: 13.97 Å³/atom, spread 0.04 (13.94)
r²SCAN+rVV10 gap: 0.717 eV, spread 0.023 (0.723)
r²SCAN+rVV10 direct gap: 0.717 eV, spread 0.023 (0.723)
net moment: 0.042 μB/atom
mean inverse hole mass: 0.08 per electron mass, spread 0.00 (0.08)
mean inverse electron mass: 0.02 per electron mass, spread 0.01 (0.01)

Polymorph F3 at 450 K: F3-8 59%, F3-3 31%, F3-1 10%. That is 2.2 effective orderings, and DFT moved 21% of the weight.
volume: 13.97 Å³/atom, spread 0.04 (13.95)
r²SCAN+rVV10 gap: 0.717 eV, spread 0.024 (0.722)
r²SCAN+rVV10 direct gap: 0.717 eV, spread 0.024 (0.722)
net moment: 0.042 μB/atom
mean inverse hole mass: 0.08 per electron mass, spread 0.00 (0.08)
mean inverse electron mass: 0.02 per electron mass, spread 0.01 (0.02)

Polymorph F3 at 600 K: F3-8 60%, F3-3 30%, F3-1 9.0%, F3-45 1.0%. That is 2.2 effective orderings, and DFT moved 15% of the weight.
volume: 13.97 Å³/atom, spread 0.04 (13.96)
r²SCAN+rVV10 gap: 0.718 eV, spread 0.027 (0.723)
r²SCAN+rVV10 direct gap: 0.718 eV, spread 0.028 (0.723)
net moment: 0.042 μB/atom
mean inverse hole mass: 0.08 per electron mass, spread 0.00 (0.08)
mean inverse electron mass: 0.02 per electron mass, spread 0.01 (0.02)

Polymorph F3 at 750 K: F3-8 60%, F3-3 29%, F3-1 8.4%, F3-45 2.8%. That is 2.2 effective orderings, and DFT moved 12% of the weight.
volume: 13.97 Å³/atom, spread 0.05 (13.97)
r²SCAN+rVV10 gap: 0.720 eV, spread 0.034 (0.725)
r²SCAN+rVV10 direct gap: 0.720 eV, spread 0.034 (0.725)
net moment: 0.042 μB/atom
mean inverse hole mass: 0.08 per electron mass, spread 0.01 (0.08)
mean inverse electron mass: 0.02 per electron mass, spread 0.01 (0.02)

Polymorph F3 at 900 K: F3-8 59%, F3-3 28%, F3-1 7.8%, F3-45 5.7%. That is 2.3 effective orderings, and DFT moved 10% of the weight.
volume: 13.98 Å³/atom, spread 0.06 (13.98)
r²SCAN+rVV10 gap: 0.725 eV, spread 0.042 (0.730)
r²SCAN+rVV10 direct gap: 0.725 eV, spread 0.043 (0.730)
net moment: 0.042 μB/atom
mean inverse hole mass: 0.08 per electron mass, spread 0.01 (0.08)
mean inverse electron mass: 0.02 per electron mass, spread 0.01 (0.02)

Polymorph F3 at 1050 K: F3-8 57%, F3-3 26%, F3-45 9.5%, F3-1 7.3%. That is 2.5 effective orderings, and DFT moved 8.7% of the weight.
volume: 13.99 Å³/atom, spread 0.07 (13.99)
r²SCAN+rVV10 gap: 0.730 eV, spread 0.050 (0.736)
r²SCAN+rVV10 direct gap: 0.730 eV, spread 0.051 (0.736)
net moment: 0.042 μB/atom
mean inverse hole mass: 0.08 per electron mass, spread 0.01 (0.08)
mean inverse electron mass: 0.02 per electron mass, spread 0.01 (0.02)

Polymorph F3 at 1200 K: F3-8 54%, F3-3 25%, F3-45 14%, F3-1 6.8%. That is 2.6 effective orderings, and DFT moved 7.6% of the weight.
volume: 14.00 Å³/atom, spread 0.07 (14.00)
r²SCAN+rVV10 gap: 0.737 eV, spread 0.058 (0.742)
r²SCAN+rVV10 direct gap: 0.737 eV, spread 0.058 (0.743)
net moment: 0.042 μB/atom
mean inverse hole mass: 0.08 per electron mass, spread 0.01 (0.08)
mean inverse electron mass: 0.02 per electron mass, spread 0.01 (0.02)

Polymorph F3 at 1500 K: F3-8 49%, F3-45 23%, F3-3 22%, F3-1 5.9%. That is 2.9 effective orderings, and DFT moved 6.0% of the weight.
volume: 14.01 Å³/atom, spread 0.09 (14.02)
r²SCAN+rVV10 gap: 0.751 eV, spread 0.069 (0.757)
r²SCAN+rVV10 direct gap: 0.752 eV, spread 0.069 (0.757)
net moment: 0.042 μB/atom
mean inverse hole mass: 0.08 per electron mass, spread 0.01 (0.09)
mean inverse electron mass: 0.02 per electron mass, spread 0.01 (0.02)

Polymorph F3 at 1800 K: F3-8 44%, F3-45 32%, F3-3 19%, F3-1 5.1%. That is 3.0 effective orderings, and DFT moved 4.9% of the weight.
volume: 14.03 Å³/atom, spread 0.09 (14.03)
r²SCAN+rVV10 gap: 0.765 eV, spread 0.075 (0.770)
r²SCAN+rVV10 direct gap: 0.765 eV, spread 0.076 (0.771)
net moment: 0.042 μB/atom
mean inverse hole mass: 0.09 per electron mass, spread 0.02 (0.09)
mean inverse electron mass: 0.02 per electron mass, spread 0.01 (0.02)

Polymorph F1-16, which is taken as one ordered structure:
volume: 13.55 Å³/atom
r²SCAN+rVV10 gap: 0.687 eV
r²SCAN+rVV10 direct gap: 0.687 eV
net moment: 0.042 μB/atom
mean inverse hole mass: 0.07 per electron mass
mean inverse electron mass: 0.02 per electron mass

Polymorph S168, which is taken as one ordered structure:
volume: 13.50 Å³/atom
r²SCAN+rVV10 gap: 0.710 eV
r²SCAN+rVV10 direct gap: 0.710 eV
net moment: 0.042 μB/atom
mean inverse hole mass: 0.09 per electron mass
mean inverse electron mass: 0.02 per electron mass

Polymorph F3-16, which is taken as one ordered structure:
volume: 13.52 Å³/atom
r²SCAN+rVV10 gap: 0.636 eV
r²SCAN+rVV10 direct gap: 0.636 eV
net moment: 0.042 μB/atom
mean inverse hole mass: 0.08 per electron mass
mean inverse electron mass: 0.04 per electron mass

Polymorph S232, which is taken as one ordered structure:
volume: 13.53 Å³/atom
r²SCAN+rVV10 gap: 0.877 eV
r²SCAN+rVV10 direct gap: 0.877 eV
net moment: 0.042 μB/atom
mean inverse hole mass: 0.07 per electron mass
mean inverse electron mass: 0.02 per electron mass

Polymorph S339, which is taken as one ordered structure:
volume: 13.94 Å³/atom
r²SCAN+rVV10 gap: 0.798 eV
r²SCAN+rVV10 direct gap: 0.809 eV
net moment: 0.042 μB/atom
mean inverse hole mass: 0.09 per electron mass
mean inverse electron mass: 0.06 per electron mass

Polymorph S411, which is taken as one ordered structure:
volume: 12.22 Å³/atom
r²SCAN+rVV10 gap: 1.136 eV
r²SCAN+rVV10 direct gap: 1.159 eV
net moment: 0.083 μB/atom
mean inverse hole mass: 0.09 per electron mass
mean inverse electron mass: 0.02 per electron mass

Polymorph S559, which is taken as one ordered structure, from its state S515:
volume: 12.96 Å³/atom
r²SCAN+rVV10 gap: 1.183 eV
r²SCAN+rVV10 direct gap: 1.189 eV
net moment: 0.083 μB/atom
mean inverse hole mass: 0.04 per electron mass
mean inverse electron mass: 0.01 per electron mass

Polymorph S488, which is taken as one ordered structure:
volume: 13.24 Å³/atom
r²SCAN+rVV10 gap: 1.051 eV
r²SCAN+rVV10 direct gap: 1.079 eV
net moment: 0.083 μB/atom
mean inverse hole mass: 0.08 per electron mass
mean inverse electron mass: 0.17 per electron mass

Polymorph S533, which is taken as one ordered structure:
volume: 13.26 Å³/atom
r²SCAN+rVV10 gap: 1.067 eV
r²SCAN+rVV10 direct gap: 1.069 eV
net moment: 0.083 μB/atom
mean inverse hole mass: 0.08 per electron mass
mean inverse electron mass: 0.03 per electron mass

Polymorph S580, which is taken as one ordered structure:
volume: 13.21 Å³/atom
r²SCAN+rVV10 gap: 1.059 eV
r²SCAN+rVV10 direct gap: 1.059 eV
net moment: 0.083 μB/atom
mean inverse hole mass: 0.08 per electron mass
mean inverse electron mass: 0.01 per electron mass

Polymorph S609, which is taken as one ordered structure:
volume: 13.55 Å³/atom
r²SCAN+rVV10 gap: 1.122 eV
r²SCAN+rVV10 direct gap: 1.146 eV
net moment: 0.083 μB/atom
mean inverse hole mass: 0.09 per electron mass
mean inverse electron mass: 0.02 per electron mass

Polymorph S659, which is taken as one ordered structure:
volume: 13.37 Å³/atom
r²SCAN+rVV10 gap: 1.133 eV
r²SCAN+rVV10 direct gap: 1.151 eV
net moment: 0.083 μB/atom
mean inverse hole mass: 0.09 per electron mass
mean inverse electron mass: 0.02 per electron mass

Polymorph S639, which is taken as one ordered structure:
volume: 13.78 Å³/atom
r²SCAN+rVV10 gap: 1.136 eV
r²SCAN+rVV10 direct gap: 1.159 eV
net moment: 0.083 μB/atom
mean inverse hole mass: 0.09 per electron mass
mean inverse electron mass: 0.03 per electron mass

The average r²SCAN+rVV10 gap of polymorph F1 at 300 K, as each ordering's share times its value:
F1-1: 0.8578 × 0.733 = 0.6284
F1-10: 0.1393 × 0.475 = 0.0662
F1-30: 0.0029 × 0.685 = 0.0020
The sum is 0.6966 over shares of 1.0000, which gives 0.697 eV.

The average r²SCAN+rVV10 gap of polymorph F1 at 900 K, as each ordering's share times its value:
F1-1: 0.4782 × 0.733 = 0.3503
F1-10: 0.3184 × 0.475 = 0.1513
F1-30: 0.1698 × 0.685 = 0.1163
F1-69: 0.0336 × 0.688 = 0.0231
The sum is 0.6410 over shares of 1.0000, which gives 0.641 eV.

The average r²SCAN+rVV10 gap of polymorph F2 at 300 K, as each ordering's share times its value:
F2-9: 0.7439 × 0.672 = 0.4999
F2-1: 0.2561 × 0.777 = 0.1991
The sum is 0.6990 over shares of 1.0000, which gives 0.699 eV.

The average r²SCAN+rVV10 gap of polymorph F2 at 900 K, as each ordering's share times its value:
F2-9: 0.7509 × 0.672 = 0.5046
F2-1: 0.2300 × 0.777 = 0.1788
F2-58: 0.0113 × 0.580 = 0.0065
F2-27: 0.0079 × 0.758 = 0.0060
The sum is 0.6959 over shares of 1.0001, which gives 0.696 eV.

The average r²SCAN+rVV10 gap of polymorph F3 at 300 K, as each ordering's share times its value:
F3-8: 0.5739 × 0.701 = 0.4021
F3-3: 0.3147 × 0.750 = 0.2362
F3-1: 0.1114 × 0.704 = 0.0785
The sum is 0.7167 over shares of 1.0000, which gives 0.717 eV.

The average r²SCAN+rVV10 gap of polymorph F3 at 900 K, as each ordering's share times its value:
F3-8: 0.5861 × 0.701 = 0.4106
F3-3: 0.2781 × 0.750 = 0.2087
F3-1: 0.0784 × 0.704 = 0.0552
F3-45: 0.0573 × 0.871 = 0.0499
The sum is 0.7245 over shares of 0.9999, which gives 0.725 eV.

The mean density of states of polymorph F1 at 300 K, per eV and atom, every 0.2 eV from -8 eV, with each ordering's valence top or Fermi level at 0:
0.20 0.15 0.01 0.00 0.01 0.09 0.10 0.01 0.11 0.38 0.59 0.28 0.54 0.83 0.94 1.00 1.04 1.05 0.93 1.03 0.99 0.87 0.78 0.72 0.80 1.04 1.14 1.21 1.46 1.57 1.39 0.82 0.45 0.80 0.77 0.57 0.07 0.01 0.03 0.10 0.07 0.01 0.01 0.03 0.13 0.11 0.13 0.05 0.18 0.33 0.47 0.46 0.66 0.68 0.28 0.01 0.01 0.08 0.31 0.27 0.17 0.17 0.36 0.27 0.09 0.17 0.31 0.14 0.14 0.18 0.03 0.00 0.00 0.00 0.02 0.07 0.13 0.13 0.07 0.00 0.00 0.00 0.00 0.00 0.00 0.00 0.00 0.02 0.06 0.09 0.07 0.09 0.11 0.08 0.06 0.10 0.13 0.19 0.19 0.19 0.22 0.23 0.26 0.24 0.20 0.23 0.24 0.23 0.23

The mean density of states of polymorph F1 at 900 K, per eV and atom, every 0.2 eV from -8 eV, with each ordering's valence top or Fermi level at 0:
0.15 0.08 0.00 0.00 0.04 0.13 0.07 0.03 0.19 0.44 0.45 0.43 0.66 0.82 0.99 1.03 0.99 1.00 0.98 1.00 0.94 0.90 0.77 0.76 0.82 1.04 1.16 1.33 1.53 1.57 1.20 0.79 0.57 0.72 0.61 0.39 0.05 0.01 0.04 0.09 0.07 0.01 0.02 0.04 0.13 0.11 0.12 0.07 0.25 0.41 0.53 0.60 0.60 0.45 0.20 0.01 0.02 0.13 0.28 0.25 0.21 0.25 0.30 0.17 0.12 0.30 0.27 0.15 0.13 0.10 0.03 0.01 0.01 0.01 0.03 0.08 0.12 0.10 0.04 0.00 0.00 0.00 0.00 0.00 0.00 0.00 0.01 0.03 0.07 0.09 0.08 0.11 0.11 0.09 0.09 0.12 0.15 0.18 0.19 0.20 0.22 0.23 0.24 0.23 0.22 0.23 0.23 0.24 0.23

The mean density of states of polymorph F2 at 300 K, per eV and atom, every 0.2 eV from -8 eV, with each ordering's valence top or Fermi level at 0:
0.12 0.07 0.01 0.00 0.04 0.11 0.05 0.03 0.27 0.51 0.38 0.55 0.74 0.95 1.06 1.01 0.99 1.03 0.93 0.91 0.93 0.96 0.68 0.85 0.85 1.17 1.10 1.48 1.59 1.45 0.82 0.68 0.70 0.82 0.52 0.17 0.05 0.00 0.03 0.10 0.07 0.01 0.00 0.05 0.11 0.11 0.12 0.11 0.44 0.45 0.63 0.55 0.44 0.30 0.20 0.02 0.02 0.19 0.22 0.26 0.29 0.34 0.23 0.10 0.27 0.36 0.13 0.15 0.08 0.05 0.03 0.00 0.00 0.01 0.07 0.12 0.14 0.06 0.02 0.00 0.00 0.00 0.00 0.00 0.01 0.03 0.05 0.03 0.09 0.10 0.08 0.10 0.09 0.10 0.11 0.16 0.17 0.16 0.18 0.22 0.26 0.29 0.25 0.24 0.25 0.23 0.22 0.21 0.23

The mean density of states of polymorph F2 at 900 K, per eV and atom, every 0.2 eV from -8 eV, with each ordering's valence top or Fermi level at 0:
0.12 0.06 0.01 0.00 0.04 0.12 0.04 0.03 0.27 0.52 0.37 0.55 0.76 0.95 1.07 1.02 0.99 1.03 0.92 0.91 0.92 0.96 0.68 0.86 0.85 1.17 1.11 1.49 1.60 1.45 0.80 0.67 0.70 0.82 0.51 0.16 0.04 0.00 0.03 0.10 0.07 0.01 0.00 0.05 0.11 0.11 0.12 0.12 0.45 0.46 0.63 0.56 0.44 0.28 0.18 0.02 0.02 0.19 0.22 0.25 0.30 0.35 0.22 0.10 0.27 0.37 0.13 0.15 0.08 0.05 0.02 0.00 0.00 0.01 0.07 0.12 0.14 0.05 0.02 0.00 0.00 0.00 0.00 0.00 0.01 0.04 0.05 0.03 0.09 0.10 0.08 0.10 0.10 0.10 0.11 0.17 0.17 0.16 0.18 0.22 0.26 0.29 0.25 0.24 0.25 0.23 0.22 0.21

The mean density of states of polymorph F3 at 300 K, per eV and atom, every 0.2 eV from -8 eV, with each ordering's valence top or Fermi level at 0:
0.16 0.09 0.02 0.00 0.01 0.09 0.04 0.08 0.22 0.47 0.41 0.46 0.67 0.87 1.05 0.98 0.94 1.00 1.02 0.97 0.94 0.94 0.71 0.79 0.88 1.09 1.11 1.31 1.53 1.52 1.05 0.71 0.65 0.79 0.59 0.27 0.17 0.03 0.03 0.10 0.07 0.01 0.00 0.04 0.13 0.12 0.12 0.09 0.38 0.44 0.51 0.53 0.46 0.43 0.27 0.02 0.00 0.13 0.21 0.30 0.29 0.31 0.22 0.16 0.24 0.32 0.12 0.16 0.11 0.08 0.05 0.00 0.00 0.00 0.04 0.10 0.13 0.10 0.04 0.01 0.00 0.00 0.00 0.00 0.02 0.04 0.03 0.04 0.06 0.07 0.09 0.09 0.10 0.12 0.13 0.13 0.14 0.17 0.17 0.24 0.27 0.29 0.25 0.23 0.21 0.22 0.22 0.24 0.25

The mean density of states of polymorph F3 at 900 K, per eV and atom, every 0.2 eV from -8 eV, with each ordering's valence top or Fermi level at 0:
0.16 0.08 0.02 0.00 0.01 0.09 0.04 0.08 0.23 0.46 0.40 0.46 0.67 0.86 1.05 0.97 0.93 1.00 1.01 0.97 0.94 0.95 0.72 0.80 0.88 1.09 1.10 1.30 1.52 1.52 1.05 0.74 0.68 0.82 0.59 0.26 0.15 0.04 0.03 0.10 0.07 0.01 0.00 0.04 0.12 0.12 0.12 0.10 0.38 0.43 0.51 0.52 0.45 0.43 0.29 0.03 0.00 0.13 0.21 0.30 0.29 0.30 0.22 0.16 0.25 0.32 0.12 0.16 0.11 0.09 0.05 0.00 0.00 0.01 0.04 0.11 0.12 0.09 0.04 0.01 0.00 0.00 0.00 0.00 0.02 0.04 0.02 0.04 0.07 0.07 0.09 0.08 0.11 0.12 0.12 0.13 0.15 0.17 0.17 0.24 0.27 0.28 0.25 0.23 0.22 0.22 0.23 0.25 0.25

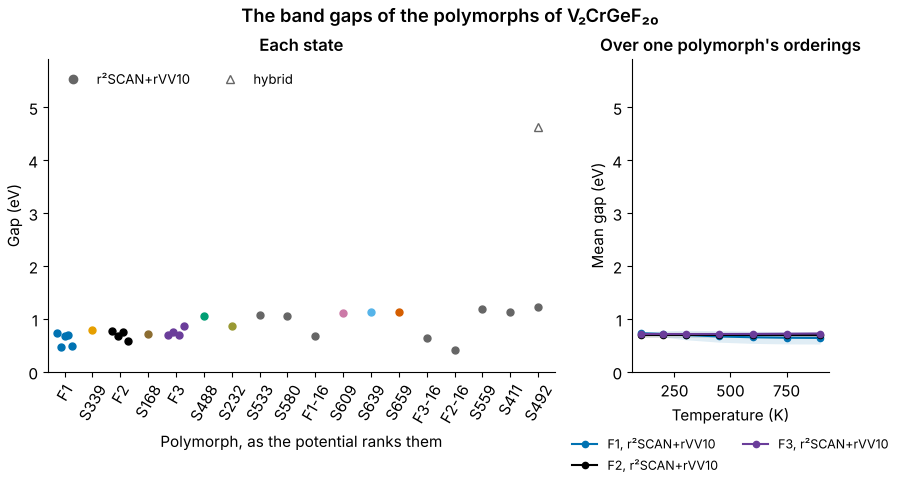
Left, the gaps of each polymorph's states that have DFT, with the hybrid's as triangles; in r²SCAN+rVV10 F1 has 0.48 to 0.73 eV, counting the cell that began quasirandom. Right, each polymorph with shared sites averaged over its own static orderings alone, with their spread shaded. In r²SCAN+rVV10 F1 has 0.70 eV at 300 K and 0.64 at 900 K; F2 has 0.70 eV at 300 K and 0.70 at 900 K; F3 has 0.72 eV at 300 K and 0.72 at 900 K.

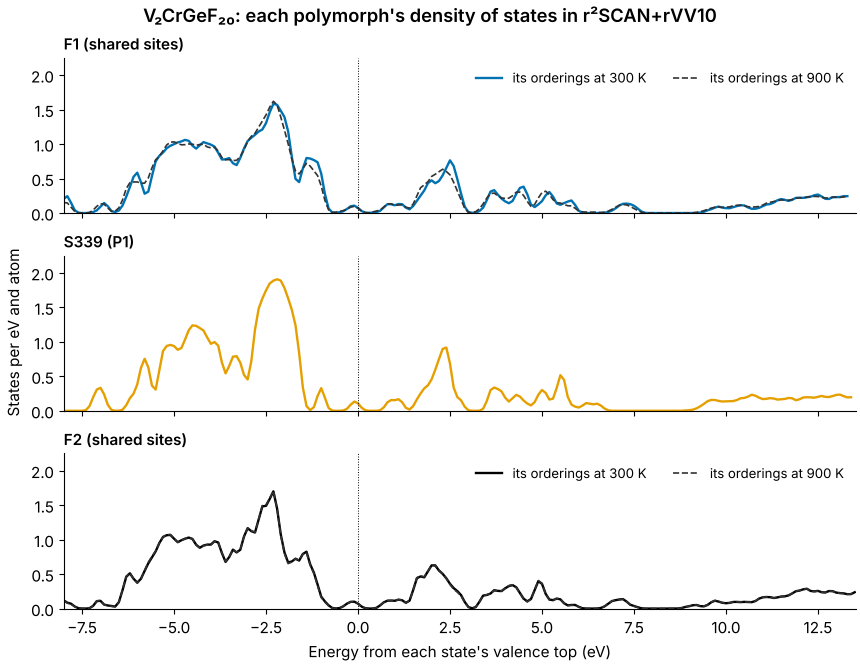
The density of states of F1, S339 and F2, the lowest 3 polymorphs in the potential at 300 K that have DFT. F1 and F2 are each averaged over its own static orderings, as weighted at 300 and 900 K. Each state's valence top is put at 0, and each is smeared by 0.1 eV.
